# The melt: density, structure, diffusion and viscosity: BaSrHgPbO4, polymorph F1

The nominal charges in BaSrHgPbO4 are Ba +2, Sr +2, Hg +2, Pb +2 and O -2.

Classical molecular dynamics of the melt in a learned interatomic potential, with diffusion from mean squared displacements and viscosity from the Green–Kubo relation. A melt has no memory of a polymorph, so this holds for the composition. The box holds 288 atoms for 82 ps, so the melt cannot part into two liquids or lose a gas as a real one might, and diffusion in so small a box is somewhat too slow. The nuclei are classical, and the potential has no explicit electrons.

A box of 288 atoms was melted at 2440 K and drawn out into a cube. Copies were run at 1.05, 1.2 and 1.35 times 1760 K, from which a slab of polymorph F1 showed signs of melting beside its melt in the runs on the crystal. The melting point may lie well below that. Each settled for 12 ps and was measured for 20 ps at zero pressure, and then ran for 50 ps at its mean volume with a weak thermostat. The time step was 2 fs.

A run is left out if it swelled to over 2.5 times the volume of the crystal at rest, as when something boils off, or if its volume drifted steadily by over 6% from the first three tenths of the measured stretch to the last three. So is any run hotter than one that swelled.

| T (K) | Volume over the crystal's | Drift (%) | Kept |
| --- | --- | --- | --- |
| 1850 | 1.22 ± 0.01 | -1.0 | yes |
| 2110 | 1.27 ± 0.02 | 2.8 | yes |
| 2380 | 1.32 ± 0.02 | -0.9 | yes |

## Density and heat capacity

The enthalpy is measured from the crystal at rest, whose volume is 19.17 Å³ per atom. Errors are from five blocks, and are doubled, since a melt's blocks are correlated. The density is 1.66054 × 87.092/V, where 87.092 is the mean atomic mass.

| T set (K) | T found (K) | Enthalpy (meV/atom) | V (Å³/atom) | Density (g/cm³) |
| --- | --- | --- | --- | --- |
| 1850 | 1848 | 731.7 ± 4.2 | 23.42 ± 0.16 | 6.176 ± 0.042 |
| 2110 | 2073 | 826.9 ± 4.4 | 24.38 ± 0.32 | 5.931 ± 0.078 |
| 2380 | 2382 | 947.6 ± 25.0 | 25.38 ± 0.32 | 5.699 ± 0.071 |

A melt that is still settling, or boiling, shows a drift. These are successive tenths of each measured stretch, as the enthalpy and V.

| Tenth | 1850 K | 2110 K | 2380 K |
| --- | --- | --- | --- |
| 1 | 724.0, 23.47 | 842.9, 24.09 | 920.0, 25.25 |
| 2 | 725.7, 23.38 | 817.4, 23.96 | 911.6, 26.13 |
| 3 | 715.1, 23.20 | 833.5, 24.47 | 947.6, 24.88 |
| 4 | 744.1, 23.66 | 827.4, 24.15 | 958.8, 25.00 |
| 5 | 741.1, 23.52 | 821.8, 23.73 | 981.6, 25.16 |
| 6 | 729.8, 23.88 | 816.6, 24.48 | 964.1, 25.77 |
| 7 | 748.3, 23.74 | 848.6, 24.38 | 981.4, 25.99 |
| 8 | 724.8, 22.76 | 811.5, 24.76 | 968.5, 25.43 |
| 9 | 734.3, 23.22 | 822.3, 24.90 | 934.2, 24.87 |
| 10 | 730.0, 23.33 | 827.2, 24.91 | 908.0, 25.28 |

A straight line's slope is Σ (T − T̄) y / Σ (T − T̄)², with the temperatures found, and its error is from the points' errors or their scatter, whichever is larger. With y = ln V the expansion is 21.45/143754 = 149 ± 27 × 10⁻⁶/K, and with y the enthalpy the heat capacity is 57993/143754 = 0.4034 meV/K per atom, or 4.68 ± 0.57 k.

## Structure

g(r) is the density of one element's atoms at a distance r from another's, over their mean density. It was gathered in steps of 0.05 Å, and is printed in steps of 0.1 Å from the first that isn't empty.

At 1850 K:

| r (Å) | O–O | O–Sr | O–Ba | O–Hg | O–Pb | Sr–Sr | Sr–Ba | Sr–Hg | Sr–Pb | Ba–Ba | Ba–Hg | Ba–Pb | Hg–Hg | Hg–Pb | Pb–Pb |
| --- | --- | --- | --- | --- | --- | --- | --- | --- | --- | --- | --- | --- | --- | --- | --- |
| 1.25 | 0.01 | 0 | 0 | 0 | 0 | 0 | 0 | 0 | 0 | 0 | 0 | 0 | 0 | 0 | 0 |
| 1.35 | 0.08 | 0 | 0 | 0 | 0 | 0 | 0 | 0 | 0 | 0 | 0 | 0 | 0 | 0 | 0 |
| 1.45 | 0.26 | 0 | 0 | 0 | 0 | 0 | 0 | 0 | 0 | 0 | 0 | 0 | 0 | 0 | 0 |
| 1.55 | 0.27 | 0 | 0 | 0 | 0 | 0 | 0 | 0 | 0 | 0 | 0 | 0 | 0 | 0 | 0 |
| 1.65 | 0.11 | 0 | 0 | 0 | 0 | 0 | 0 | 0 | 0 | 0 | 0 | 0 | 0 | 0 | 0 |
| 1.75 | 0.02 | 0 | 0 | 0.06 | 0.01 | 0 | 0 | 0 | 0 | 0 | 0 | 0 | 0 | 0 | 0 |
| 1.85 | 0.01 | 0 | 0 | 1.16 | 0.24 | 0 | 0 | 0 | 0 | 0 | 0 | 0 | 0 | 0 | 0 |
| 1.95 | 0 | 0.02 | 0.01 | 3.83 | 1.90 | 0 | 0 | 0 | 0 | 0 | 0 | 0 | 0 | 0 | 0 |
| 2.05 | 0 | 0.33 | 0.04 | 4.01 | 4.63 | 0 | 0 | 0 | 0 | 0 | 0 | 0 | 0 | 0 | 0 |
| 2.15 | 0 | 1.36 | 0.26 | 2.64 | 5.35 | 0 | 0 | 0 | 0 | 0 | 0 | 0 | 0 | 0 | 0 |
| 2.25 | 0.01 | 3.11 | 0.97 | 1.57 | 4.13 | 0 | 0 | 0 | 0 | 0 | 0 | 0 | 0 | 0 | 0 |
| 2.35 | 0.02 | 4.33 | 2.17 | 1.02 | 2.74 | 0 | 0 | 0 | 0 | 0 | 0 | 0 | 0.06 | 0 | 0 |
| 2.45 | 0.06 | 4.63 | 2.97 | 0.83 | 1.73 | 0 | 0 | 0 | 0 | 0 | 0 | 0 | 0.24 | 0.01 | 0 |
| 2.55 | 0.15 | 3.86 | 3.53 | 0.70 | 1.18 | 0 | 0 | 0 | 0 | 0 | 0 | 0 | 0.49 | 0.04 | 0 |
| 2.65 | 0.28 | 3.05 | 3.33 | 0.68 | 0.78 | 0 | 0 | 0.03 | 0 | 0 | 0 | 0 | 0.76 | 0.10 | 0 |
| 2.75 | 0.48 | 2.23 | 2.86 | 0.56 | 0.57 | 0.03 | 0 | 0.12 | 0.02 | 0 | 0.02 | 0 | 0.95 | 0.27 | 0.03 |
| 2.85 | 0.73 | 1.62 | 2.44 | 0.54 | 0.48 | 0.01 | 0 | 0.23 | 0.04 | 0 | 0.09 | 0 | 1.05 | 0.39 | 0.07 |
| 2.95 | 0.99 | 1.21 | 1.76 | 0.54 | 0.48 | 0.05 | 0.04 | 0.55 | 0.19 | 0.01 | 0.23 | 0.03 | 1.12 | 0.77 | 0.20 |
| 3.05 | 1.23 | 0.92 | 1.47 | 0.60 | 0.45 | 0.13 | 0.09 | 0.88 | 0.52 | 0.03 | 0.48 | 0.18 | 1.45 | 1.06 | 0.33 |
| 3.15 | 1.44 | 0.73 | 1.14 | 0.60 | 0.41 | 0.40 | 0.21 | 1.37 | 0.86 | 0.13 | 0.90 | 0.47 | 1.54 | 1.26 | 0.66 |
| 3.25 | 1.50 | 0.57 | 0.98 | 0.57 | 0.45 | 0.68 | 0.38 | 1.78 | 1.49 | 0.21 | 1.27 | 0.82 | 1.43 | 1.34 | 1.06 |
| 3.35 | 1.54 | 0.51 | 0.78 | 0.63 | 0.43 | 0.98 | 0.63 | 2.11 | 1.92 | 0.42 | 1.59 | 1.45 | 1.65 | 1.62 | 1.39 |
| 3.45 | 1.57 | 0.45 | 0.70 | 0.70 | 0.46 | 1.37 | 0.99 | 2.17 | 2.29 | 0.58 | 1.86 | 1.80 | 1.46 | 1.49 | 1.39 |
| 3.55 | 1.53 | 0.46 | 0.65 | 0.70 | 0.49 | 1.50 | 1.27 | 2.18 | 2.46 | 0.80 | 1.94 | 2.29 | 1.54 | 1.61 | 1.50 |
| 3.65 | 1.47 | 0.42 | 0.59 | 0.74 | 0.52 | 1.81 | 1.71 | 2.15 | 2.64 | 1.20 | 2.21 | 2.44 | 1.24 | 1.50 | 1.48 |
| 3.75 | 1.42 | 0.43 | 0.55 | 0.77 | 0.55 | 1.90 | 1.86 | 2.03 | 2.22 | 1.55 | 2.03 | 2.63 | 1.32 | 1.49 | 1.47 |
| 3.85 | 1.43 | 0.45 | 0.53 | 0.81 | 0.59 | 1.93 | 2.01 | 1.87 | 2.14 | 1.38 | 1.96 | 2.53 | 1.27 | 1.26 | 1.45 |
| 3.95 | 1.38 | 0.47 | 0.54 | 0.80 | 0.66 | 1.96 | 2.00 | 1.75 | 1.94 | 1.64 | 1.95 | 2.40 | 1.22 | 1.18 | 1.31 |
| 4.05 | 1.26 | 0.50 | 0.53 | 0.88 | 0.74 | 1.82 | 2.04 | 1.55 | 1.73 | 1.81 | 1.72 | 2.13 | 0.95 | 1.14 | 1.28 |
| 4.15 | 1.16 | 0.53 | 0.56 | 0.89 | 0.77 | 1.75 | 1.93 | 1.35 | 1.70 | 1.59 | 1.62 | 1.92 | 1.01 | 1.08 | 1.02 |
| 4.25 | 1.07 | 0.59 | 0.59 | 0.91 | 0.82 | 1.51 | 1.67 | 1.21 | 1.49 | 1.59 | 1.41 | 1.77 | 0.96 | 0.90 | 1.10 |
| 4.35 | 1.00 | 0.63 | 0.64 | 0.98 | 0.86 | 1.34 | 1.61 | 1.14 | 1.33 | 1.71 | 1.25 | 1.67 | 0.84 | 0.85 | 0.92 |
| 4.45 | 0.95 | 0.68 | 0.65 | 1.05 | 0.93 | 1.26 | 1.54 | 1.04 | 1.26 | 1.47 | 1.12 | 1.52 | 0.76 | 0.83 | 0.92 |
| 4.55 | 0.93 | 0.81 | 0.70 | 1.03 | 1.05 | 1.11 | 1.26 | 0.90 | 1.08 | 1.33 | 1.03 | 1.30 | 0.84 | 0.80 | 0.84 |
| 4.65 | 0.91 | 0.84 | 0.77 | 1.09 | 1.11 | 0.95 | 1.22 | 0.81 | 0.97 | 1.20 | 0.87 | 1.04 | 0.75 | 0.76 | 0.72 |
| 4.75 | 0.92 | 0.93 | 0.86 | 1.15 | 1.12 | 0.96 | 1.11 | 0.76 | 0.79 | 1.15 | 0.80 | 0.99 | 0.84 | 0.74 | 0.71 |
| 4.85 | 0.91 | 1.06 | 0.92 | 1.19 | 1.21 | 0.90 | 1.02 | 0.72 | 0.71 | 1.09 | 0.84 | 0.85 | 0.86 | 0.80 | 0.66 |
| 4.95 | 0.90 | 1.09 | 0.99 | 1.14 | 1.24 | 0.75 | 0.93 | 0.66 | 0.62 | 0.94 | 0.70 | 0.78 | 0.84 | 0.71 | 0.65 |
| 5.05 | 0.88 | 1.16 | 1.06 | 1.18 | 1.30 | 0.64 | 0.87 | 0.65 | 0.64 | 0.93 | 0.71 | 0.77 | 0.83 | 0.78 | 0.65 |
| 5.15 | 0.87 | 1.22 | 1.11 | 1.19 | 1.30 | 0.72 | 0.82 | 0.64 | 0.56 | 0.85 | 0.70 | 0.65 | 0.82 | 0.71 | 0.70 |
| 5.25 | 0.85 | 1.29 | 1.18 | 1.23 | 1.32 | 0.62 | 0.74 | 0.64 | 0.55 | 0.74 | 0.68 | 0.65 | 0.83 | 0.74 | 0.66 |
| 5.35 | 0.84 | 1.29 | 1.24 | 1.16 | 1.28 | 0.58 | 0.73 | 0.71 | 0.58 | 0.73 | 0.67 | 0.58 | 0.90 | 0.76 | 0.61 |
| 5.45 | 0.85 | 1.34 | 1.25 | 1.14 | 1.22 | 0.56 | 0.72 | 0.68 | 0.59 | 0.58 | 0.66 | 0.68 | 0.91 | 0.86 | 0.71 |
| 5.55 | 0.85 | 1.27 | 1.25 | 1.15 | 1.21 | 0.55 | 0.67 | 0.72 | 0.64 | 0.70 | 0.77 | 0.62 | 0.99 | 0.79 | 0.75 |
| 5.65 | 0.86 | 1.26 | 1.26 | 1.11 | 1.20 | 0.59 | 0.63 | 0.74 | 0.60 | 0.66 | 0.73 | 0.60 | 0.94 | 0.80 | 0.80 |
| 5.75 | 0.89 | 1.21 | 1.25 | 1.09 | 1.13 | 0.62 | 0.72 | 0.83 | 0.72 | 0.66 | 0.79 | 0.63 | 0.97 | 0.93 | 0.87 |
| 5.85 | 0.91 | 1.17 | 1.21 | 1.06 | 1.14 | 0.55 | 0.65 | 0.81 | 0.72 | 0.78 | 0.81 | 0.64 | 0.95 | 0.98 | 0.82 |
| 5.95 | 0.95 | 1.15 | 1.20 | 1.03 | 1.08 | 0.65 | 0.73 | 0.90 | 0.78 | 0.71 | 0.82 | 0.69 | 1.02 | 0.94 | 0.95 |

At 2110 K:

| r (Å) | O–O | O–Sr | O–Ba | O–Hg | O–Pb | Sr–Sr | Sr–Ba | Sr–Hg | Sr–Pb | Ba–Ba | Ba–Hg | Ba–Pb | Hg–Hg | Hg–Pb | Pb–Pb |
| --- | --- | --- | --- | --- | --- | --- | --- | --- | --- | --- | --- | --- | --- | --- | --- |
| 1.25 | 0.03 | 0 | 0 | 0 | 0 | 0 | 0 | 0 | 0 | 0 | 0 | 0 | 0 | 0 | 0 |
| 1.35 | 0.12 | 0 | 0 | 0 | 0 | 0 | 0 | 0 | 0 | 0 | 0 | 0 | 0 | 0 | 0 |
| 1.45 | 0.24 | 0 | 0 | 0 | 0 | 0 | 0 | 0 | 0 | 0 | 0 | 0 | 0 | 0 | 0 |
| 1.55 | 0.28 | 0 | 0 | 0 | 0 | 0 | 0 | 0 | 0 | 0 | 0 | 0 | 0 | 0 | 0 |
| 1.65 | 0.14 | 0 | 0 | 0 | 0 | 0 | 0 | 0 | 0 | 0 | 0 | 0 | 0 | 0 | 0 |
| 1.75 | 0.05 | 0 | 0 | 0.07 | 0.01 | 0 | 0 | 0 | 0 | 0 | 0 | 0 | 0 | 0 | 0 |
| 1.85 | 0.02 | 0.01 | 0 | 1.36 | 0.31 | 0 | 0 | 0 | 0 | 0 | 0 | 0 | 0 | 0 | 0 |
| 1.95 | 0.01 | 0.05 | 0 | 3.58 | 1.98 | 0 | 0 | 0 | 0 | 0 | 0 | 0 | 0 | 0 | 0 |
| 2.05 | 0.01 | 0.47 | 0.08 | 4.01 | 4.51 | 0 | 0 | 0 | 0 | 0 | 0 | 0 | 0 | 0 | 0 |
| 2.15 | 0.01 | 1.61 | 0.43 | 2.88 | 5.20 | 0 | 0 | 0 | 0 | 0 | 0 | 0 | 0 | 0 | 0 |
| 2.25 | 0.02 | 3.24 | 1.22 | 1.66 | 4.21 | 0 | 0 | 0 | 0 | 0 | 0 | 0 | 0 | 0 | 0 |
| 2.35 | 0.03 | 4.31 | 2.37 | 1.16 | 2.78 | 0 | 0 | 0 | 0 | 0 | 0 | 0 | 0.10 | 0 | 0 |
| 2.45 | 0.07 | 4.31 | 3.09 | 0.90 | 1.79 | 0 | 0 | 0 | 0 | 0 | 0 | 0 | 0.22 | 0.02 | 0 |
| 2.55 | 0.16 | 3.72 | 3.40 | 0.75 | 1.12 | 0 | 0 | 0.02 | 0 | 0 | 0 | 0 | 0.67 | 0.06 | 0 |
| 2.65 | 0.30 | 2.86 | 3.12 | 0.66 | 0.89 | 0.01 | 0 | 0.03 | 0 | 0 | 0.01 | 0 | 0.68 | 0.07 | 0 |
| 2.75 | 0.52 | 2.26 | 2.79 | 0.64 | 0.71 | 0.02 | 0 | 0.10 | 0.01 | 0 | 0.02 | 0 | 1.08 | 0.33 | 0.02 |
| 2.85 | 0.73 | 1.67 | 2.17 | 0.58 | 0.53 | 0.04 | 0.01 | 0.36 | 0.14 | 0 | 0.11 | 0.01 | 1.33 | 0.45 | 0.08 |
| 2.95 | 1.01 | 1.30 | 1.76 | 0.59 | 0.50 | 0.11 | 0.03 | 0.65 | 0.36 | 0.02 | 0.27 | 0.06 | 1.12 | 0.75 | 0.28 |
| 3.05 | 1.17 | 0.99 | 1.39 | 0.54 | 0.46 | 0.16 | 0.11 | 0.98 | 0.57 | 0.07 | 0.57 | 0.16 | 1.26 | 0.90 | 0.57 |
| 3.15 | 1.38 | 0.75 | 1.15 | 0.57 | 0.46 | 0.48 | 0.22 | 1.31 | 1.02 | 0.15 | 0.91 | 0.39 | 1.68 | 1.31 | 0.80 |
| 3.25 | 1.45 | 0.67 | 1.00 | 0.62 | 0.43 | 0.63 | 0.31 | 1.60 | 1.57 | 0.19 | 1.33 | 0.80 | 1.55 | 1.32 | 0.97 |
| 3.35 | 1.51 | 0.57 | 0.75 | 0.64 | 0.48 | 1.04 | 0.70 | 2.02 | 1.95 | 0.43 | 1.72 | 1.29 | 1.43 | 1.46 | 1.30 |
| 3.45 | 1.53 | 0.53 | 0.70 | 0.62 | 0.50 | 1.30 | 0.89 | 2.17 | 2.24 | 0.59 | 1.84 | 1.65 | 1.45 | 1.50 | 1.45 |
| 3.55 | 1.51 | 0.47 | 0.65 | 0.69 | 0.52 | 1.73 | 1.28 | 2.05 | 2.48 | 0.79 | 2.11 | 1.90 | 1.41 | 1.58 | 1.49 |
| 3.65 | 1.45 | 0.49 | 0.59 | 0.69 | 0.54 | 1.84 | 1.50 | 2.08 | 2.41 | 1.13 | 2.12 | 2.14 | 1.18 | 1.43 | 1.59 |
| 3.75 | 1.40 | 0.46 | 0.53 | 0.75 | 0.57 | 2.08 | 1.77 | 1.86 | 2.37 | 1.44 | 2.12 | 2.27 | 1.22 | 1.34 | 1.45 |
| 3.85 | 1.40 | 0.50 | 0.52 | 0.79 | 0.59 | 2.04 | 1.85 | 1.70 | 2.32 | 1.59 | 1.91 | 2.19 | 1.09 | 1.41 | 1.42 |
| 3.95 | 1.38 | 0.50 | 0.56 | 0.77 | 0.64 | 1.78 | 2.02 | 1.71 | 1.93 | 1.64 | 1.89 | 2.06 | 0.97 | 1.15 | 1.34 |
| 4.05 | 1.27 | 0.51 | 0.57 | 0.85 | 0.67 | 1.97 | 1.96 | 1.46 | 1.96 | 1.67 | 1.81 | 1.98 | 1.02 | 1.12 | 1.25 |
| 4.15 | 1.17 | 0.56 | 0.57 | 0.91 | 0.76 | 1.57 | 1.85 | 1.32 | 1.68 | 1.65 | 1.59 | 1.93 | 0.96 | 1.03 | 1.24 |
| 4.25 | 1.11 | 0.60 | 0.59 | 0.95 | 0.78 | 1.59 | 1.72 | 1.30 | 1.52 | 1.69 | 1.46 | 1.67 | 0.92 | 0.95 | 1.06 |
| 4.35 | 1.05 | 0.68 | 0.64 | 0.99 | 0.87 | 1.48 | 1.55 | 1.08 | 1.38 | 1.52 | 1.32 | 1.55 | 0.95 | 0.90 | 1.19 |
| 4.45 | 0.98 | 0.69 | 0.67 | 1.06 | 0.97 | 1.33 | 1.49 | 0.97 | 1.13 | 1.61 | 1.09 | 1.42 | 0.90 | 0.88 | 0.94 |
| 4.55 | 0.94 | 0.79 | 0.71 | 1.08 | 1.00 | 1.08 | 1.37 | 0.83 | 1.12 | 1.41 | 1.16 | 1.22 | 0.83 | 0.83 | 0.90 |
| 4.65 | 0.93 | 0.85 | 0.80 | 1.12 | 1.10 | 1.04 | 1.26 | 0.84 | 0.91 | 1.29 | 0.98 | 1.09 | 0.88 | 0.82 | 0.75 |
| 4.75 | 0.93 | 0.93 | 0.82 | 1.13 | 1.15 | 0.96 | 1.19 | 0.79 | 0.83 | 1.16 | 0.90 | 0.97 | 0.84 | 0.73 | 0.81 |
| 4.85 | 0.93 | 1.04 | 0.87 | 1.12 | 1.18 | 0.87 | 1.03 | 0.73 | 0.80 | 1.07 | 0.83 | 0.85 | 0.72 | 0.76 | 0.81 |
| 4.95 | 0.91 | 1.10 | 0.96 | 1.19 | 1.23 | 0.87 | 0.97 | 0.69 | 0.67 | 1.07 | 0.85 | 0.82 | 0.77 | 0.79 | 0.73 |
| 5.05 | 0.89 | 1.19 | 1.05 | 1.17 | 1.25 | 0.74 | 0.86 | 0.67 | 0.65 | 0.92 | 0.74 | 0.74 | 0.76 | 0.81 | 0.74 |
| 5.15 | 0.87 | 1.22 | 1.13 | 1.23 | 1.23 | 0.71 | 0.84 | 0.69 | 0.59 | 0.83 | 0.76 | 0.69 | 0.85 | 0.78 | 0.65 |
| 5.25 | 0.85 | 1.27 | 1.17 | 1.23 | 1.32 | 0.65 | 0.78 | 0.68 | 0.60 | 0.81 | 0.71 | 0.63 | 0.83 | 0.84 | 0.63 |
| 5.35 | 0.84 | 1.28 | 1.18 | 1.17 | 1.25 | 0.66 | 0.78 | 0.69 | 0.62 | 0.80 | 0.72 | 0.62 | 0.79 | 0.82 | 0.66 |
| 5.45 | 0.86 | 1.26 | 1.19 | 1.15 | 1.25 | 0.58 | 0.66 | 0.73 | 0.58 | 0.75 | 0.71 | 0.67 | 0.83 | 0.78 | 0.74 |
| 5.55 | 0.86 | 1.24 | 1.28 | 1.15 | 1.19 | 0.55 | 0.71 | 0.75 | 0.63 | 0.72 | 0.75 | 0.69 | 0.81 | 0.92 | 0.79 |
| 5.65 | 0.86 | 1.24 | 1.26 | 1.10 | 1.18 | 0.61 | 0.62 | 0.77 | 0.67 | 0.71 | 0.73 | 0.64 | 0.91 | 0.86 | 0.76 |
| 5.75 | 0.88 | 1.20 | 1.25 | 1.08 | 1.17 | 0.63 | 0.68 | 0.81 | 0.66 | 0.65 | 0.78 | 0.69 | 0.92 | 0.91 | 0.77 |
| 5.85 | 0.92 | 1.18 | 1.22 | 1.06 | 1.09 | 0.68 | 0.70 | 0.84 | 0.80 | 0.65 | 0.81 | 0.75 | 0.98 | 0.95 | 0.90 |
| 5.95 | 0.94 | 1.13 | 1.18 | 1.03 | 1.07 | 0.72 | 0.75 | 0.93 | 0.81 | 0.69 | 0.83 | 0.74 | 1.07 | 1.00 | 0.92 |

At 2380 K:

| r (Å) | O–O | O–Sr | O–Ba | O–Hg | O–Pb | Sr–Sr | Sr–Ba | Sr–Hg | Sr–Pb | Ba–Ba | Ba–Hg | Ba–Pb | Hg–Hg | Hg–Pb | Pb–Pb |
| --- | --- | --- | --- | --- | --- | --- | --- | --- | --- | --- | --- | --- | --- | --- | --- |
| 1.25 | 0.10 | 0 | 0 | 0 | 0 | 0 | 0 | 0 | 0 | 0 | 0 | 0 | 0 | 0 | 0 |
| 1.35 | 0.33 | 0 | 0 | 0 | 0 | 0 | 0 | 0 | 0 | 0 | 0 | 0 | 0 | 0 | 0 |
| 1.45 | 0.42 | 0 | 0 | 0 | 0 | 0 | 0 | 0 | 0 | 0 | 0 | 0 | 0 | 0 | 0 |
| 1.55 | 0.38 | 0 | 0 | 0 | 0 | 0 | 0 | 0 | 0 | 0 | 0 | 0 | 0 | 0 | 0 |
| 1.65 | 0.21 | 0 | 0 | 0 | 0 | 0 | 0 | 0 | 0 | 0 | 0 | 0 | 0 | 0 | 0 |
| 1.75 | 0.08 | 0 | 0 | 0.14 | 0.03 | 0 | 0 | 0 | 0 | 0 | 0 | 0 | 0 | 0 | 0 |
| 1.85 | 0.02 | 0.01 | 0 | 1.28 | 0.43 | 0 | 0 | 0 | 0 | 0 | 0 | 0 | 0 | 0 | 0 |
| 1.95 | 0.01 | 0.10 | 0.02 | 2.86 | 2.32 | 0 | 0 | 0 | 0 | 0 | 0 | 0 | 0 | 0 | 0 |
| 2.05 | 0 | 0.62 | 0.12 | 3.56 | 4.53 | 0 | 0 | 0 | 0 | 0 | 0 | 0 | 0 | 0 | 0 |
| 2.15 | 0.02 | 1.91 | 0.63 | 2.68 | 5.01 | 0 | 0 | 0 | 0 | 0 | 0 | 0 | 0 | 0 | 0 |
| 2.25 | 0.03 | 3.42 | 1.43 | 1.82 | 3.84 | 0 | 0 | 0 | 0 | 0 | 0 | 0 | 0.01 | 0 | 0 |
| 2.35 | 0.05 | 4.19 | 2.46 | 1.20 | 2.68 | 0 | 0 | 0 | 0 | 0 | 0 | 0 | 0.12 | 0 | 0 |
| 2.45 | 0.13 | 4.06 | 3.11 | 0.97 | 1.83 | 0 | 0 | 0 | 0 | 0 | 0 | 0 | 0.49 | 0.04 | 0 |
| 2.55 | 0.22 | 3.43 | 3.24 | 0.82 | 1.26 | 0 | 0 | 0 | 0 | 0 | 0 | 0 | 0.82 | 0.06 | 0 |
| 2.65 | 0.33 | 2.88 | 3.00 | 0.68 | 0.91 | 0 | 0 | 0.05 | 0.01 | 0 | 0.01 | 0 | 1.13 | 0.20 | 0 |
| 2.75 | 0.52 | 2.17 | 2.68 | 0.65 | 0.70 | 0 | 0 | 0.13 | 0.05 | 0 | 0.04 | 0 | 1.28 | 0.50 | 0.05 |
| 2.85 | 0.77 | 1.54 | 2.08 | 0.60 | 0.63 | 0.07 | 0.02 | 0.44 | 0.14 | 0 | 0.17 | 0.01 | 1.28 | 0.55 | 0.13 |
| 2.95 | 0.95 | 1.33 | 1.74 | 0.62 | 0.58 | 0.15 | 0.05 | 0.67 | 0.29 | 0.03 | 0.30 | 0.13 | 1.46 | 0.85 | 0.34 |
| 3.05 | 1.07 | 0.99 | 1.44 | 0.60 | 0.49 | 0.21 | 0.12 | 0.95 | 0.63 | 0.05 | 0.56 | 0.25 | 1.47 | 1.11 | 0.46 |
| 3.15 | 1.30 | 0.80 | 1.18 | 0.59 | 0.49 | 0.54 | 0.25 | 1.40 | 1.00 | 0.15 | 1.02 | 0.51 | 1.42 | 1.23 | 0.77 |
| 3.25 | 1.36 | 0.75 | 0.98 | 0.61 | 0.50 | 0.80 | 0.53 | 1.59 | 1.47 | 0.26 | 1.22 | 0.79 | 1.41 | 1.58 | 1.07 |
| 3.35 | 1.43 | 0.66 | 0.85 | 0.62 | 0.50 | 1.08 | 0.79 | 1.74 | 1.82 | 0.50 | 1.56 | 1.20 | 1.56 | 1.50 | 1.06 |
| 3.45 | 1.44 | 0.57 | 0.74 | 0.66 | 0.57 | 1.12 | 1.03 | 1.78 | 2.02 | 0.61 | 1.63 | 1.56 | 1.48 | 1.51 | 1.26 |
| 3.55 | 1.41 | 0.54 | 0.68 | 0.70 | 0.53 | 1.43 | 1.34 | 1.98 | 2.13 | 1.05 | 1.82 | 1.96 | 1.41 | 1.46 | 1.55 |
| 3.65 | 1.41 | 0.49 | 0.65 | 0.74 | 0.56 | 1.67 | 1.54 | 1.81 | 2.36 | 1.01 | 1.86 | 2.11 | 1.37 | 1.45 | 1.40 |
| 3.75 | 1.41 | 0.52 | 0.58 | 0.78 | 0.53 | 1.75 | 1.73 | 1.79 | 2.15 | 1.34 | 1.79 | 2.16 | 1.27 | 1.45 | 1.39 |
| 3.85 | 1.40 | 0.52 | 0.59 | 0.78 | 0.60 | 1.59 | 1.82 | 1.70 | 2.13 | 1.57 | 1.74 | 2.08 | 1.25 | 1.33 | 1.32 |
| 3.95 | 1.34 | 0.56 | 0.59 | 0.83 | 0.65 | 1.89 | 1.93 | 1.67 | 2.00 | 1.52 | 1.76 | 2.12 | 1.15 | 1.28 | 1.35 |
| 4.05 | 1.29 | 0.55 | 0.62 | 0.87 | 0.70 | 1.76 | 1.94 | 1.46 | 1.77 | 1.66 | 1.51 | 1.87 | 1.19 | 1.14 | 1.15 |
| 4.15 | 1.23 | 0.57 | 0.61 | 0.89 | 0.77 | 1.58 | 1.75 | 1.36 | 1.74 | 1.59 | 1.54 | 1.71 | 1.05 | 1.06 | 1.22 |
| 4.25 | 1.11 | 0.62 | 0.61 | 0.90 | 0.80 | 1.52 | 1.74 | 1.22 | 1.60 | 1.67 | 1.32 | 1.63 | 0.86 | 1.00 | 1.26 |
| 4.35 | 1.06 | 0.66 | 0.65 | 0.91 | 0.88 | 1.40 | 1.67 | 1.04 | 1.42 | 1.47 | 1.19 | 1.52 | 1.02 | 0.89 | 0.97 |
| 4.45 | 1.03 | 0.73 | 0.69 | 1.02 | 0.94 | 1.30 | 1.46 | 1.01 | 1.23 | 1.44 | 1.05 | 1.48 | 0.92 | 0.94 | 0.97 |
| 4.55 | 0.99 | 0.77 | 0.71 | 1.08 | 0.97 | 1.28 | 1.43 | 0.93 | 1.17 | 1.43 | 1.08 | 1.31 | 0.85 | 0.99 | 0.95 |
| 4.65 | 0.97 | 0.88 | 0.74 | 1.07 | 1.05 | 0.98 | 1.29 | 0.88 | 1.02 | 1.37 | 0.93 | 1.10 | 0.82 | 0.78 | 0.77 |
| 4.75 | 0.97 | 0.92 | 0.84 | 1.11 | 1.06 | 0.97 | 1.24 | 0.83 | 0.88 | 1.25 | 0.90 | 1.02 | 0.87 | 0.87 | 0.69 |
| 4.85 | 0.92 | 1.01 | 0.90 | 1.13 | 1.14 | 1.01 | 1.11 | 0.78 | 0.87 | 1.05 | 0.85 | 0.94 | 0.83 | 0.85 | 0.70 |
| 4.95 | 0.93 | 1.07 | 0.94 | 1.11 | 1.18 | 0.80 | 1.03 | 0.77 | 0.75 | 1.15 | 0.81 | 0.87 | 0.85 | 0.82 | 0.79 |
| 5.05 | 0.91 | 1.11 | 1.02 | 1.18 | 1.24 | 0.77 | 0.96 | 0.73 | 0.70 | 0.90 | 0.81 | 0.81 | 0.89 | 0.81 | 0.77 |
| 5.15 | 0.87 | 1.16 | 1.05 | 1.15 | 1.23 | 0.75 | 0.84 | 0.73 | 0.65 | 0.88 | 0.73 | 0.74 | 0.80 | 0.86 | 0.76 |
| 5.25 | 0.87 | 1.18 | 1.13 | 1.17 | 1.23 | 0.64 | 0.77 | 0.74 | 0.64 | 0.86 | 0.75 | 0.70 | 0.91 | 0.85 | 0.66 |
| 5.35 | 0.89 | 1.22 | 1.17 | 1.14 | 1.20 | 0.62 | 0.81 | 0.73 | 0.65 | 0.82 | 0.79 | 0.72 | 0.82 | 0.84 | 0.69 |
| 5.45 | 0.86 | 1.21 | 1.20 | 1.15 | 1.25 | 0.58 | 0.74 | 0.76 | 0.66 | 0.72 | 0.75 | 0.72 | 0.86 | 0.85 | 0.70 |
| 5.55 | 0.89 | 1.20 | 1.19 | 1.13 | 1.22 | 0.65 | 0.76 | 0.76 | 0.68 | 0.73 | 0.77 | 0.69 | 0.91 | 0.86 | 0.76 |
| 5.65 | 0.86 | 1.21 | 1.23 | 1.08 | 1.19 | 0.70 | 0.72 | 0.81 | 0.73 | 0.67 | 0.82 | 0.64 | 0.90 | 0.93 | 0.77 |
| 5.75 | 0.89 | 1.22 | 1.20 | 1.11 | 1.12 | 0.64 | 0.73 | 0.86 | 0.69 | 0.74 | 0.79 | 0.74 | 0.91 | 0.88 | 0.84 |
| 5.85 | 0.90 | 1.18 | 1.17 | 1.07 | 1.12 | 0.68 | 0.68 | 0.95 | 0.73 | 0.61 | 0.85 | 0.70 | 0.93 | 1.00 | 0.85 |
| 5.95 | 0.91 | 1.12 | 1.19 | 1.02 | 1.09 | 0.70 | 0.71 | 0.89 | 0.83 | 0.73 | 0.84 | 0.74 | 0.91 | 0.98 | 0.87 |

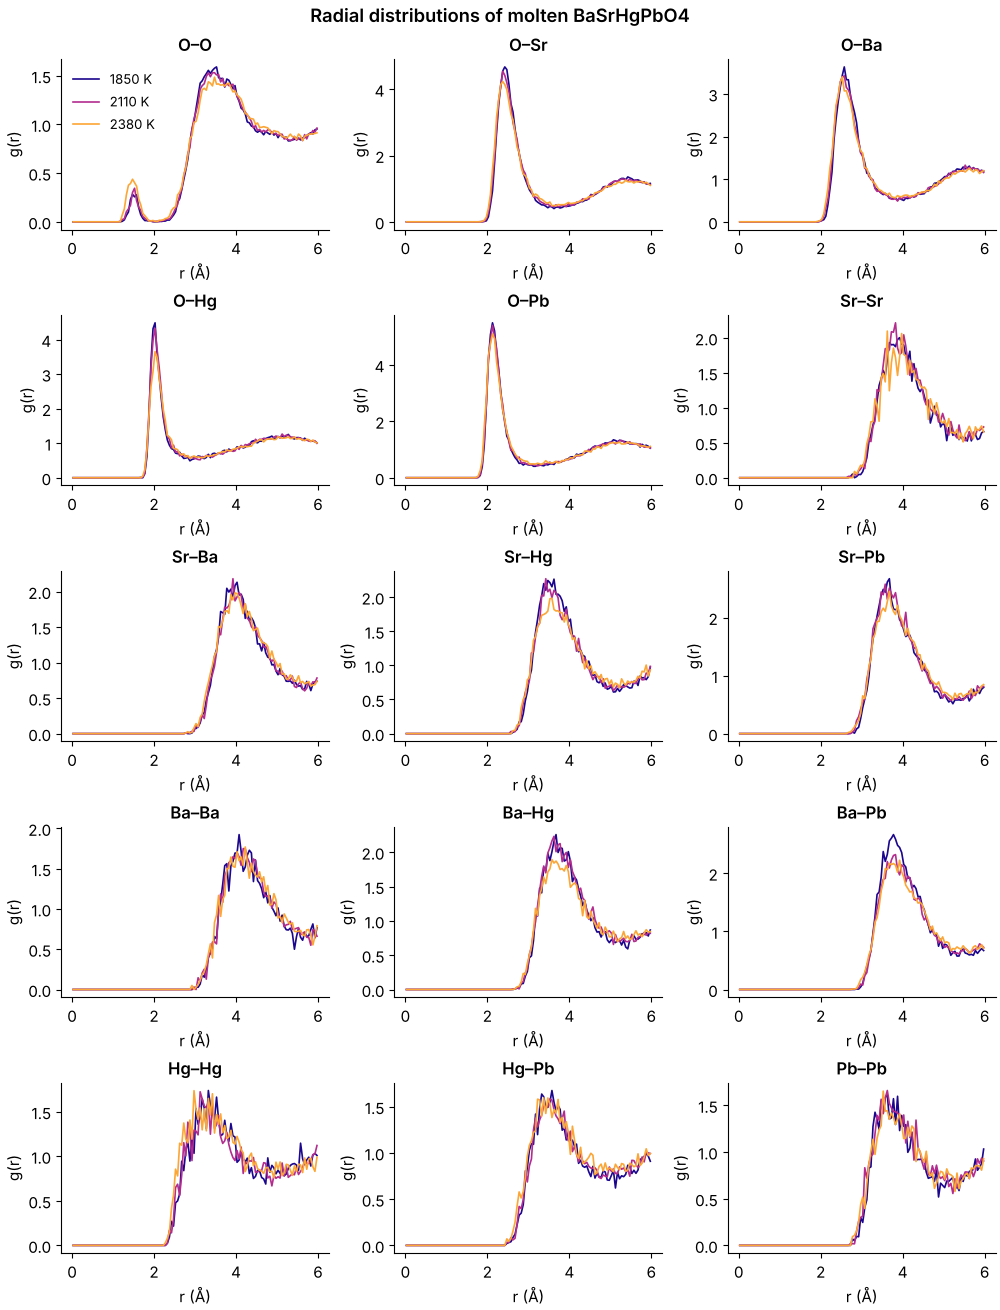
The radial distribution of each pair of elements in molten BaSrHgPbO4, at 1850, 2110 and 2380 K.

The number of neighbours is the integral of 4πr²ρ g(r) out to the minimum after the first peak, on the finer steps. A peak under 0.8 doesn't count, and a pair is left out unless g(r), smoothed, then falls to under 1 and under 0.6 of the peak within the range gathered.

| T (K) | Pair | Peak (Å) | Height | Minimum (Å) | Of the second round the first | Of the first round the second |
| --- | --- | --- | --- | --- | --- | --- |
| 1850 | O–O | 3.53 | 1.6 | 5.35 | 13.00 | 13.00 |
| 2110 | O–O | 3.48 | 1.5 | 5.30 | 12.23 | 12.23 |
| 1850 | O–Sr | 2.43 | 4.7 | 3.70 | 1.39 | 5.54 |
| 2110 | O–Sr | 2.38 | 4.5 | 3.65 | 1.34 | 5.35 |
| 2380 | O–Sr | 2.38 | 4.2 | 3.70 | 1.31 | 5.26 |
| 1850 | O–Ba | 2.58 | 3.6 | 4.00 | 1.55 | 6.22 |
| 2110 | O–Ba | 2.58 | 3.4 | 3.90 | 1.43 | 5.70 |
| 2380 | O–Ba | 2.53 | 3.4 | 3.85 | 1.37 | 5.47 |
| 1850 | O–Hg | 2.02 | 4.5 | 2.90 | 0.57 | 2.26 |
| 2110 | O–Hg | 2.02 | 4.3 | 3.10 | 0.63 | 2.53 |
| 2380 | O–Hg | 2.02 | 3.7 | 3.15 | 0.61 | 2.44 |
| 1850 | O–Pb | 2.12 | 5.5 | 3.15 | 0.88 | 3.50 |
| 2110 | O–Pb | 2.12 | 5.4 | 3.25 | 0.89 | 3.54 |
| 2380 | O–Pb | 2.12 | 5.1 | 3.15 | 0.83 | 3.34 |
| 1850 | Sr–Sr | 3.93 | 2.0 | 5.50 | 3.34 | 3.34 |
| 2110 | Sr–Sr | 3.83 | 2.2 | 5.55 | 3.38 | 3.38 |
| 2380 | Sr–Sr | 3.98 | 2.1 | 5.50 | 3.10 | 3.10 |
| 1850 | Sr–Ba | 4.03 | 2.1 | 5.65 | 3.83 | 3.83 |
| 2110 | Sr–Ba | 3.93 | 2.2 | 5.70 | 3.73 | 3.73 |
| 1850 | Sr–Hg | 3.62 | 2.3 | 5.15 | 3.09 | 3.09 |
| 2110 | Sr–Hg | 3.43 | 2.3 | 5.10 | 2.85 | 2.85 |
| 2380 | Sr–Hg | 3.58 | 2.0 | 5.20 | 2.83 | 2.83 |
| 1850 | Sr–Pb | 3.68 | 2.7 | 5.25 | 3.39 | 3.39 |
| 2110 | Sr–Pb | 3.58 | 2.6 | 5.25 | 3.35 | 3.35 |
| 2380 | Sr–Pb | 3.68 | 2.5 | 5.25 | 3.21 | 3.21 |
| 1850 | Ba–Ba | 4.08 | 1.9 | 5.45 | 3.22 | 3.22 |
| 2110 | Ba–Ba | 4.17 | 1.7 | 5.80 | 3.68 | 3.68 |
| 1850 | Ba–Hg | 3.68 | 2.3 | 5.40 | 3.41 | 3.41 |
| 2110 | Ba–Hg | 3.62 | 2.2 | 5.40 | 3.42 | 3.42 |
| 2380 | Ba–Hg | 3.58 | 1.9 | 5.20 | 2.82 | 2.82 |
| 1850 | Ba–Pb | 3.78 | 2.7 | 5.65 | 4.15 | 4.15 |
| 2110 | Ba–Pb | 3.83 | 2.3 | 5.35 | 3.38 | 3.38 |
| 2380 | Ba–Pb | 3.68 | 2.2 | 5.65 | 3.68 | 3.68 |
| 1850 | Hg–Hg | 3.33 | 1.7 | 4.70 | 2.16 | 2.16 |
| 2110 | Hg–Hg | 3.12 | 1.7 | 4.90 | 2.30 | 2.30 |
| 2380 | Hg–Hg | 2.98 | 1.7 | 4.90 | 2.37 | 2.37 |
| 1850 | Hg–Pb | 3.58 | 1.7 | 5.15 | 2.57 | 2.57 |
| 2110 | Hg–Pb | 3.53 | 1.6 | 4.85 | 2.11 | 2.11 |
| 2380 | Hg–Pb | 3.38 | 1.6 | 5.05 | 2.40 | 2.40 |
| 1850 | Pb–Pb | 3.62 | 1.6 | 5.00 | 2.22 | 2.22 |
| 2110 | Pb–Pb | 3.62 | 1.7 | 5.25 | 2.56 | 2.56 |
| 2380 | Pb–Pb | 3.53 | 1.7 | 5.40 | 2.59 | 2.59 |

The same integral, out to about a covalent bond's length, shows bonds between elements that were given negative nominal charges, which those charges don't allow for. The crystal's are counted for as many atoms. All runs began from one melt, so any beyond the crystal's may have formed while that was made.

| T (K) | Pair | Within (Å) | Bonds in the box |
| --- | --- | --- | --- |
| crystal at rest | O–O | 1.70 | 0.0 |
| 1850 | O–O | 1.70 | 3.2 |
| 2110 | O–O | 1.70 | 3.3 |
| 2380 | O–O | 1.70 | 5.5 |

## Diffusion

The mean squared displacement of O, in Å²:

| Time (ps) | 1850 K | 2110 K | 2380 K |
| --- | --- | --- | --- |
| 0.1 | 0.68 | 0.83 | 1.05 |
| 0.2 | 1.10 | 1.39 | 1.86 |
| 0.3 | 1.50 | 1.94 | 2.64 |
| 0.4 | 1.87 | 2.46 | 3.40 |
| 0.7 | 2.80 | 3.90 | 5.57 |
| 1.2 | 4.16 | 6.13 | 9.00 |
| 1.9 | 5.94 | 9.15 | 13.62 |
| 3.1 | 9.01 | 14.23 | 21.39 |
| 5.0 | 13.60 | 22.14 | 33.36 |
| 7.5 | 19.20 | 32.92 | 48.96 |
| 10.0 | 24.93 | 43.53 | 64.58 |
| 12.5 | 30.63 | 54.15 | 81.20 |
| 15.0 | 36.55 | 65.74 | 96.38 |
| 17.5 | 42.70 | 77.08 | 111.63 |
| 20.0 | 48.13 | 89.10 | 127.03 |

The mean squared displacement of Sr, in Å²:

| Time (ps) | 1850 K | 2110 K | 2380 K |
| --- | --- | --- | --- |
| 0.1 | 0.34 | 0.39 | 0.47 |
| 0.2 | 0.65 | 0.79 | 1.00 |
| 0.3 | 0.87 | 1.09 | 1.43 |
| 0.4 | 1.08 | 1.39 | 1.86 |
| 0.7 | 1.61 | 2.23 | 3.11 |
| 1.2 | 2.36 | 3.51 | 5.03 |
| 1.9 | 3.35 | 5.28 | 7.63 |
| 3.1 | 5.04 | 8.37 | 12.05 |
| 5.0 | 7.70 | 13.16 | 18.92 |
| 7.5 | 10.87 | 19.86 | 28.16 |
| 10.0 | 14.07 | 26.52 | 38.31 |
| 12.5 | 17.23 | 33.62 | 48.65 |
| 15.0 | 20.16 | 40.54 | 60.11 |
| 17.5 | 23.32 | 48.27 | 70.25 |
| 20.0 | 26.86 | 56.21 | 82.47 |

The mean squared displacement of Ba, in Å²:

| Time (ps) | 1850 K | 2110 K | 2380 K |
| --- | --- | --- | --- |
| 0.1 | 0.26 | 0.30 | 0.35 |
| 0.2 | 0.64 | 0.77 | 0.93 |
| 0.3 | 0.90 | 1.13 | 1.41 |
| 0.4 | 1.12 | 1.46 | 1.86 |
| 0.7 | 1.70 | 2.34 | 3.17 |
| 1.2 | 2.49 | 3.66 | 5.20 |
| 1.9 | 3.52 | 5.53 | 7.85 |
| 3.1 | 5.27 | 8.74 | 12.28 |
| 5.0 | 8.09 | 13.75 | 18.93 |
| 7.5 | 11.67 | 20.68 | 27.71 |
| 10.0 | 15.25 | 27.77 | 36.45 |
| 12.5 | 19.03 | 34.48 | 45.73 |
| 15.0 | 22.88 | 41.49 | 54.21 |
| 17.5 | 26.74 | 47.88 | 62.55 |
| 20.0 | 29.68 | 55.43 | 70.30 |

The mean squared displacement of Hg, in Å²:

| Time (ps) | 1850 K | 2110 K | 2380 K |
| --- | --- | --- | --- |
| 0.1 | 0.20 | 0.22 | 0.27 |
| 0.2 | 0.62 | 0.70 | 0.88 |
| 0.3 | 1.06 | 1.23 | 1.59 |
| 0.4 | 1.45 | 1.74 | 2.31 |
| 0.7 | 2.38 | 3.07 | 4.36 |
| 1.2 | 3.63 | 5.05 | 7.41 |
| 1.9 | 5.16 | 7.74 | 11.45 |
| 3.1 | 7.72 | 12.21 | 18.24 |
| 5.0 | 11.39 | 19.38 | 28.92 |
| 7.5 | 16.29 | 29.44 | 42.66 |
| 10.0 | 21.17 | 40.11 | 55.42 |
| 12.5 | 25.98 | 50.95 | 69.29 |
| 15.0 | 31.07 | 62.31 | 82.25 |
| 17.5 | 36.12 | 74.33 | 96.37 |
| 20.0 | 40.45 | 86.73 | 111.67 |

The mean squared displacement of Pb, in Å²:

| Time (ps) | 1850 K | 2110 K | 2380 K |
| --- | --- | --- | --- |
| 0.1 | 0.18 | 0.20 | 0.24 |
| 0.2 | 0.50 | 0.59 | 0.73 |
| 0.3 | 0.79 | 0.97 | 1.23 |
| 0.4 | 1.03 | 1.30 | 1.71 |
| 0.7 | 1.56 | 2.17 | 3.03 |
| 1.2 | 2.30 | 3.44 | 5.09 |
| 1.9 | 3.21 | 5.19 | 7.72 |
| 3.1 | 4.78 | 8.12 | 12.10 |
| 5.0 | 7.29 | 12.81 | 18.99 |
| 7.5 | 10.43 | 19.50 | 27.81 |
| 10.0 | 13.53 | 26.35 | 37.53 |
| 12.5 | 16.60 | 32.90 | 47.55 |
| 15.0 | 19.86 | 39.61 | 56.06 |
| 17.5 | 23.60 | 45.71 | 64.26 |
| 20.0 | 26.31 | 52.32 | 73.95 |

D is a sixth of the slope between a tenth and four tenths of the run, with an error from resampling the atoms. The table has it in 10⁻⁵ cm²/s, which is a tenth of an Å²/ps.

| Element | 1850 K | 2110 K | 2380 K |
| --- | --- | --- | --- |
| O | 3.86 ± 0.25 | 7.41 ± 0.38 | 10.43 ± 0.59 |
| Sr | 2.11 ± 0.22 | 4.76 ± 0.47 | 7.06 ± 0.84 |
| Ba | 2.44 ± 0.28 | 4.60 ± 0.43 | 5.75 ± 0.58 |
| Hg | 3.26 ± 0.39 | 7.48 ± 0.79 | 9.11 ± 0.86 |
| Pb | 2.14 ± 0.26 | 4.39 ± 0.39 | 6.10 ± 0.72 |

No ionic conductivity is given for a run that isn't fluid, or in which 3% of the anions or more are bonded to one another.

## Viscosity

The viscosity is V/kT times the integral of a shear stress's correlation with itself. Five independent shear stresses were followed, each in two halves of the run, and the error is the standard error of those ten. The table has the integral in mPa s against its upper limit.

| Limit (ps) | 1850 K | 2110 K | 2380 K |
| --- | --- | --- | --- |
| 0.2 | 2.00 ± 0.06 | 1.69 ± 0.09 | 1.50 ± 0.07 |
| 0.4 | 2.81 ± 0.14 | 2.04 ± 0.15 | 1.86 ± 0.13 |
| 0.6 | 3.43 ± 0.24 | 2.24 ± 0.21 | 2.11 ± 0.22 |
| 0.8 | 3.87 ± 0.33 | 2.36 ± 0.23 | 2.22 ± 0.28 |
| 1.0 | 4.30 ± 0.39 | 2.39 ± 0.23 | 2.31 ± 0.34 |
| 1.2 | 4.65 ± 0.45 | 2.32 ± 0.23 | 2.29 ± 0.41 |
| 1.4 | 4.84 ± 0.52 | 2.23 ± 0.25 | 2.21 ± 0.49 |
| 1.6 | 5.01 ± 0.62 | 2.15 ± 0.31 | 2.16 ± 0.56 |
| 1.8 | 5.19 ± 0.69 | 2.02 ± 0.35 | 2.20 ± 0.63 |
| 2.0 | 5.28 ± 0.75 | 2.00 ± 0.34 | 2.25 ± 0.68 |
| 2.2 | 5.32 ± 0.81 | 2.00 ± 0.37 | 2.31 ± 0.74 |
| 2.4 | 5.48 ± 0.87 | 1.99 ± 0.36 | 2.31 ± 0.80 |
| 2.6 | 5.59 ± 0.90 | 1.93 ± 0.32 | 2.34 ± 0.85 |
| 2.8 | 5.65 ± 0.91 | 1.90 ± 0.32 | 2.43 ± 0.89 |
| 3.0 | 5.64 ± 0.95 | 1.90 ± 0.33 | 2.37 ± 0.93 |
| 3.2 | 5.54 ± 0.99 | 1.84 ± 0.36 | 2.32 ± 0.95 |
| 3.4 | 5.38 ± 1.04 | 1.78 ± 0.40 | 2.40 ± 0.95 |
| 3.6 | 5.30 ± 1.08 | 1.80 ± 0.45 | 2.49 ± 0.95 |
| 3.8 | 5.25 ± 1.06 | 1.80 ± 0.46 | 2.53 ± 0.96 |
| 4.0 | 5.22 ± 1.05 | 1.72 ± 0.47 | 2.59 ± 0.96 |

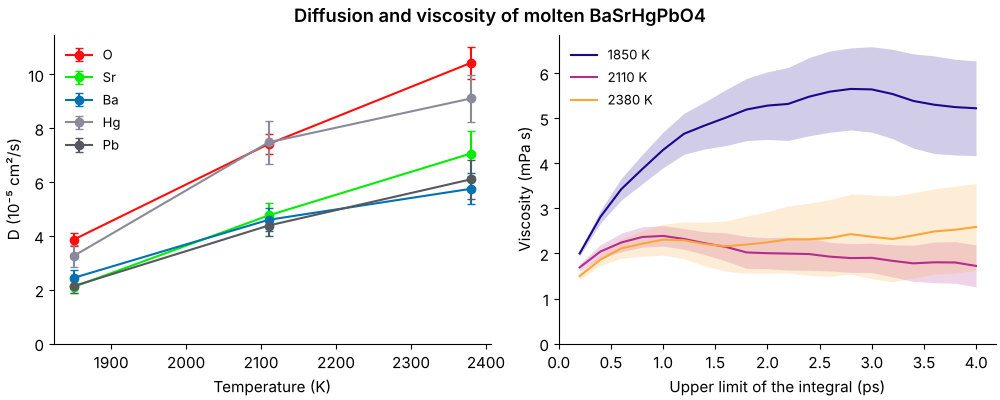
Each element's diffusion coefficient in molten BaSrHgPbO4 against temperature (left), and the Green–Kubo integral of its shear stress with its standard error (right). Its noise grows with the limit, so a viscosity is read from the first stretch that rises by under 15%, if there is one, and leaves out any later drift.

Noise grows with the limit, so the value taken is the mean over the first stretch, from 0.6, 1, 1.4 or 2 ps to twice that, in which the integral rises by under 15%. Half that stretch's change is added to its error in quadrature. Failing such a stretch the last is used, and gives only a lower limit if the rise is larger than the error. At 1850 K it is 5.42 ± 0.95 mPa s, from 2 to 4 ps. At 2110 K it is 2.33 ± 0.23 mPa s, from 0.6 to 1.2 ps. At 2380 K it is 2.23 ± 0.33 mPa s, from 0.6 to 1.2 ps.
